# Vibrations at the zone centre, in DFT: Hf8GaMo4, polymorph F3 (part 2 of 2)

Calculated with our DFT code (r²SCAN+rVV10), except where a learned potential is named.

Hf8GaMo4 is treated as an alloy, with no charges.

## Displaced cells and force constants

```
Hf4 moved by -0.01500 0.00001 -0.00001; energy -149497.592858
Ga1 -0.00044 -0.00347 0.00193
Mo1 -0.03956 -0.00046 0.00075
Mo2 -0.01515 -0.01452 -0.00113
Mo3 -0.01419 0.01589 -0.00001
Mo4 -0.00150 0.00214 0.00380
Hf1 0.00622 -0.00096 0.00023
Hf2 0.00580 0.00134 -0.00040
Hf3 -0.03134 -0.00120 -0.00053
Hf4 0.11229 0.00335 -0.00724
Hf5 0.00047 -0.00270 -0.00053
Hf6 0.00691 -0.00012 -0.00008
Hf7 -0.03438 -0.00105 -0.00290
Hf8 0.00486 0.00178 0.00608

Hf4 moved by -0.00745 0.01302 -0.00001; energy -149497.592893
Ga1 -0.00100 -0.00335 0.00020
Mo1 -0.01885 0.00271 0.00190
Mo2 0.00562 0.01936 0.00000
Mo3 -0.02142 0.03729 -0.00118
Mo4 -0.00108 0.00116 0.00665
Hf1 0.00156 -0.00578 -0.00117
Hf2 0.00245 -0.00551 -0.00093
Hf3 -0.01467 0.02268 -0.00267
Hf4 0.05311 -0.09182 -0.01448
Hf5 0.00193 -0.00114 0.00096
Hf6 0.00372 -0.00569 -0.00074
Hf7 -0.01432 0.03018 -0.00053
Hf8 0.00296 -0.00010 0.01200

Hf4 moved by 0.00745 -0.01302 0.00001; energy -149497.593005
Ga1 0.00072 -0.00322 -0.00044
Mo1 0.01879 -0.00227 -0.00210
Mo2 -0.00656 -0.01821 -0.00089
Mo3 0.02091 -0.03652 0.00069
Mo4 -0.00018 0.00649 -0.00633
Hf1 -0.00258 0.00531 0.00248
Hf2 -0.00287 0.00593 0.00064
Hf3 0.01519 -0.02196 0.00008
Hf4 -0.05282 0.09256 0.01596
Hf5 -0.00252 -0.00099 0.00000
Hf6 -0.00357 0.00512 0.00088
Hf7 0.01512 -0.03137 0.00158
Hf8 0.00036 -0.00087 -0.01255

Hf4 moved by -0.00192 -0.00287 0.01460; energy -149497.592320
Ga1 -0.00025 -0.00221 0.00192
Mo1 -0.00539 -0.00053 0.02443
Mo2 -0.00622 -0.00576 0.02430
Mo3 -0.00042 -0.00065 0.02273
Mo4 -0.00129 0.00007 -0.00488
Hf1 0.00178 0.00216 0.00436
Hf2 0.00156 0.00000 0.00052
Hf3 -0.00525 -0.00913 0.01260
Hf4 0.02318 0.00840 -0.21503
Hf5 0.00088 -0.00254 0.00372
Hf6 0.00048 0.00094 0.05283
Hf7 -0.00219 -0.00886 0.01524
Hf8 -0.00688 0.01812 0.05725

Hf4 moved by 0.00192 0.00287 -0.01460; energy -149497.591950
Ga1 -0.00005 -0.00430 -0.00213
Mo1 0.00561 0.00097 -0.02478
Mo2 0.00539 0.00731 -0.02543
Mo3 -0.00028 0.00152 -0.02304
Mo4 0.00027 0.00730 0.00507
Hf1 -0.00284 -0.00265 -0.00295
Hf2 -0.00205 0.00042 -0.00068
Hf3 0.00481 0.00930 -0.01541
Hf4 -0.02240 -0.00824 0.21687
Hf5 -0.00153 0.00029 -0.00298
Hf6 -0.00043 -0.00161 -0.05487
Hf7 0.00359 0.00800 -0.01466
Hf8 0.00992 -0.01831 -0.05504

Hf5 moved by 0.01500 -0.00001 0.00001; energy -149497.593031
Ga1 0.02355 -0.03662 0.00106
Mo1 -0.00158 -0.00148 -0.00094
Mo2 0.00083 0.00026 0.00061
Mo3 0.00187 0.00149 -0.00190
Mo4 0.04421 -0.01016 -0.02285
Hf1 0.00361 0.00683 0.00121
Hf2 0.00659 0.00042 -0.00252
Hf3 0.00294 0.00101 0.00749
Hf4 -0.00053 0.00232 0.00234
Hf5 -0.08686 0.02169 0.00947
Hf6 -0.00699 -0.00008 0.00446
Hf7 0.00086 -0.00182 -0.00087
Hf8 0.01151 0.01614 0.00244

Hf5 moved by -0.01500 0.00001 -0.00001; energy -149497.593171
Ga1 -0.02370 0.02983 -0.00171
Mo1 0.00147 0.00189 0.00083
Mo2 -0.00182 0.00080 -0.00137
Mo3 -0.00233 -0.00080 0.00201
Mo4 -0.04396 0.01805 0.02225
Hf1 -0.00503 -0.00805 0.00086
Hf2 -0.00732 0.00051 0.00290
Hf3 -0.00319 -0.00053 -0.01109
Hf4 0.00107 -0.00189 -0.00076
Hf5 0.08535 -0.02354 -0.00667
Hf6 0.00699 -0.00025 -0.00597
Hf7 0.00077 0.00118 0.00127
Hf8 -0.00830 -0.01721 -0.00255

Hf5 moved by -0.00745 0.01302 -0.00001; energy -149497.592767
Ga1 -0.04429 0.07136 -0.00352
Mo1 0.00103 0.00349 -0.00016
Mo2 -0.00121 0.00086 -0.00112
Mo3 -0.00217 0.00071 -0.00010
Mo4 -0.02120 0.02393 0.01021
Hf1 0.00188 0.00519 0.00240
Hf2 -0.00584 0.00819 0.00097
Hf3 -0.00349 0.00191 -0.01145
Hf4 0.00206 -0.00018 -0.00094
Hf5 0.06192 -0.12745 0.00254
Hf6 0.00374 -0.00470 -0.00089
Hf7 0.00250 -0.00012 -0.00144
Hf8 0.00508 0.01680 0.00349

Hf5 moved by 0.00745 -0.01302 0.00001; energy -149497.592625
Ga1 0.04388 -0.07763 0.00122
Mo1 -0.00107 -0.00301 0.00006
Mo2 0.00017 0.00024 0.00030
Mo3 0.00166 0.00001 0.00024
Mo4 0.02057 -0.01624 -0.01025
Hf1 -0.00295 -0.00575 -0.00061
Hf2 0.00499 -0.00782 -0.00053
Hf3 0.00321 -0.00145 0.00808
Hf4 -0.00156 0.00044 0.00247
Hf5 -0.06273 0.12514 0.00071
Hf6 -0.00361 0.00425 0.00000
Hf7 -0.00081 -0.00043 0.00203
Hf8 -0.00176 -0.01774 -0.00372

Hf5 moved by -0.00192 -0.00287 0.01460; energy -149497.592890
Ga1 0.00157 -0.01466 0.01004
Mo1 -0.00154 -0.00120 0.00543
Mo2 -0.00087 0.00080 0.00218
Mo3 -0.00197 -0.00046 0.00342
Mo4 -0.01439 0.00218 -0.01058
Hf1 -0.00649 0.00024 0.00827
Hf2 -0.00038 -0.00838 0.00682
Hf3 -0.00305 -0.00107 0.00611
Hf4 0.00096 0.00078 0.00428
Hf5 0.01427 0.02645 -0.11325
Hf6 0.00409 0.00140 0.05134
Hf7 0.00704 -0.00269 0.00170
Hf8 0.00077 -0.00338 0.02421

Hf5 moved by 0.00192 0.00287 -0.01460; energy -149497.592853
Ga1 -0.00221 0.00844 -0.01004
Mo1 0.00130 0.00157 -0.00557
Mo2 -0.00021 0.00021 -0.00286
Mo3 0.00141 0.00131 -0.00342
Mo4 0.01423 0.00572 0.01087
Hf1 0.00504 -0.00138 -0.00650
Hf2 -0.00058 0.00883 -0.00637
Hf3 0.00270 0.00161 -0.00992
Hf4 -0.00051 -0.00051 -0.00310
Hf5 -0.01504 -0.02948 0.11277
Hf6 -0.00362 -0.00165 -0.05082
Hf7 -0.00550 0.00212 -0.00119
Hf8 0.00300 0.00322 -0.02386

Hf6 moved by 0.01500 -0.00001 0.00001; energy -149497.592907
Ga1 -0.00043 -0.00364 0.00042
Mo1 0.04363 0.00010 -0.00067
Mo2 0.01361 0.01587 0.00029
Mo3 0.01127 -0.01390 -0.00013
Mo4 -0.00026 0.00372 0.00527
Hf1 0.03069 -0.00157 0.00019
Hf2 0.03240 0.00214 -0.00105
Hf3 -0.00622 -0.00021 -0.00235
Hf4 -0.00656 0.00042 0.00013
Hf5 -0.00734 -0.00080 0.00402
Hf6 -0.10704 -0.00198 -0.00627
Hf7 -0.00602 0.00010 -0.00114
Hf8 0.00227 -0.00025 0.00128

Hf6 moved by -0.01500 0.00001 -0.00001; energy -149497.592982
Ga1 0.00014 -0.00296 -0.00057
Mo1 -0.04370 0.00037 0.00128
Mo2 -0.01466 -0.01486 -0.00076
Mo3 -0.01177 0.01464 0.00048
Mo4 -0.00090 0.00406 -0.00492
Hf1 -0.03175 0.00023 0.00051
Hf2 -0.03271 -0.00083 0.00012
Hf3 0.00591 0.00057 -0.00083
Hf4 0.00714 -0.00014 0.00081
Hf5 0.00664 -0.00127 -0.00222
Hf6 0.10702 0.00153 0.00576
Hf7 0.00765 -0.00070 0.00163
Hf8 0.00101 -0.00065 -0.00128

Hf6 moved by -0.00745 0.01302 -0.00001; energy -149497.592994
Ga1 -0.00038 -0.00338 -0.00167
Mo1 -0.02151 0.00289 0.00124
Mo2 0.00690 0.01986 -0.00025
Mo3 -0.01942 0.03260 0.00089
Mo4 -0.00107 0.00463 -0.00193
Hf1 -0.01505 0.02602 0.00058
Hf2 -0.01780 0.02571 0.00087
Hf3 0.00330 -0.00463 -0.00083
Hf4 0.00356 -0.00547 0.00062
Hf5 0.00322 -0.00564 -0.00021
Hf6 0.05163 -0.08592 0.00120
Hf7 0.00341 -0.00634 0.00036
Hf8 0.00320 -0.00032 -0.00088

Hf6 moved by 0.00745 -0.01302 0.00001; energy -149497.593002
Ga1 0.00005 -0.00318 0.00145
Mo1 0.02141 -0.00242 -0.00088
Mo2 -0.00793 -0.01890 -0.00017
Mo3 0.01893 -0.03191 -0.00038
Mo4 0.00000 0.00322 0.00238
Hf1 0.01478 -0.02609 0.00008
Hf2 0.01657 -0.02561 -0.00183
Hf3 -0.00353 0.00504 -0.00234
Hf4 -0.00303 0.00574 0.00021
Hf5 -0.00388 0.00345 0.00191
Hf6 -0.05159 0.08561 -0.00147
Hf7 -0.00189 0.00571 0.00006
Hf8 0.00008 -0.00066 0.00098

Hf6 moved by -0.00192 -0.00287 0.01460; energy -149497.591917
Ga1 0.00036 -0.00284 0.00288
Mo1 -0.00464 0.00045 0.02791
Mo2 -0.00478 -0.00826 0.02626
Mo3 0.00171 -0.00369 0.02735
Mo4 0.00176 0.00503 0.00866
Hf1 -0.00769 -0.00576 0.01401
Hf2 -0.00527 -0.00581 0.01468
Hf3 0.00109 0.00272 0.00027
Hf4 0.00140 0.00060 0.05531
Hf5 0.00539 0.00223 0.05118
Hf6 0.00842 0.01715 -0.23026
Hf7 -0.00068 0.00132 -0.00060
Hf8 0.00294 -0.00311 0.00236

Hf6 moved by 0.00192 0.00287 -0.01460; energy -149497.592145
Ga1 -0.00069 -0.00376 -0.00301
Mo1 0.00424 0.00013 -0.02756
Mo2 0.00349 0.00892 -0.02669
Mo3 -0.00202 0.00421 -0.02690
Mo4 -0.00278 0.00269 -0.00822
Hf1 0.00681 0.00537 -0.01318
Hf2 0.00504 0.00658 -0.01521
Hf3 -0.00137 -0.00230 -0.00361
Hf4 -0.00072 -0.00017 -0.05220
Hf5 -0.00643 -0.00449 -0.05223
Hf6 -0.00834 -0.01768 0.22999
Hf7 0.00229 -0.00187 0.00092
Hf8 0.00049 0.00235 -0.00209

Hf7 moved by 0.01500 -0.00001 0.00001; energy -149497.592799
Ga1 -0.00008 -0.00062 -0.00538
Mo1 0.00537 0.00098 0.00244
Mo2 0.00647 0.00103 -0.00054
Mo3 0.00968 0.00166 -0.00287
Mo4 0.01113 0.00863 0.01720
Hf1 0.00079 -0.00302 0.00406
Hf2 -0.00635 0.00166 -0.00131
Hf3 0.04961 -0.01519 -0.00404
Hf4 0.03536 0.00268 0.00272
Hf5 -0.00036 0.00091 0.00730
Hf6 -0.00676 -0.00108 -0.00280
Hf7 -0.11700 0.00364 -0.01796
Hf8 0.01214 -0.00126 0.00121

Hf7 moved by -0.01500 0.00001 -0.00001; energy -149497.592921
Ga1 -0.00029 -0.00589 0.00499
Mo1 -0.00550 -0.00047 -0.00232
Mo2 -0.00723 0.00013 -0.00042
Mo3 -0.01038 -0.00081 0.00270
Mo4 -0.01195 -0.00067 -0.01646
Hf1 -0.00191 0.00250 -0.00264
Hf2 0.00595 -0.00118 0.00132
Hf3 -0.05034 0.01798 0.00078
Hf4 -0.03494 -0.00360 -0.00186
Hf5 -0.00045 -0.00297 -0.00637
Hf6 0.00691 0.00063 0.00238
Hf7 0.11868 -0.00551 0.01829
Hf8 -0.00854 -0.00015 -0.00038

Hf7 moved by -0.00745 0.01302 -0.00001; energy -149497.592747
Ga1 -0.00089 0.00239 -0.01396
Mo1 -0.00284 0.00742 0.00270
Mo2 -0.00537 0.00812 -0.00247
Mo3 -0.00316 0.00671 0.00268
Mo4 -0.00035 0.01277 -0.00043
Hf1 -0.00150 -0.00131 0.00241
Hf2 0.00199 -0.00379 0.00184
Hf3 -0.03474 0.06004 -0.00309
Hf4 -0.01571 0.03024 -0.00197
Hf5 -0.00157 -0.00257 -0.00535
Hf6 0.00378 -0.00561 0.00142
Hf7 0.06381 -0.11620 0.01902
Hf8 -0.00343 0.00180 -0.00280

Hf7 moved by 0.00745 -0.01302 0.00001; energy -149497.592754
Ga1 0.00042 -0.00887 0.01389
Mo1 0.00254 -0.00689 -0.00285
Mo2 0.00450 -0.00722 0.00151
Mo3 0.00255 -0.00609 -0.00260
Mo4 -0.00082 -0.00535 0.00072
Hf1 0.00042 0.00088 -0.00107
Hf2 -0.00239 0.00423 -0.00183
Hf3 0.03230 -0.06077 0.00010
Hf4 0.01698 -0.02945 0.00272
Hf5 0.00106 0.00054 0.00629
Hf6 -0.00370 0.00519 -0.00179
Hf7 -0.06107 0.11657 -0.01843
Hf8 0.00721 -0.00277 0.00335

Hf7 moved by -0.00192 -0.00287 0.01460; energy -149497.592681
Ga1 0.00351 -0.01923 0.03690
Mo1 0.00006 0.00723 0.02074
Mo2 0.00685 -0.00536 0.02263
Mo3 -0.01017 -0.00572 0.01892
Mo4 0.00281 0.01564 0.02861
Hf1 0.00044 -0.00299 0.00158
Hf2 0.00391 0.00047 -0.00144
Hf3 -0.00557 -0.00553 -0.00340
Hf4 -0.00111 -0.00629 0.01608
Hf5 -0.00120 -0.00379 0.00098
Hf6 -0.00047 0.00056 -0.00091
Hf7 -0.00285 0.03543 -0.14663
Hf8 0.00378 -0.01042 0.00594

Hf7 moved by 0.00192 0.00287 -0.01460; energy -149497.592569
Ga1 -0.00392 0.01166 -0.03512
Mo1 -0.00019 -0.00731 -0.02133
Mo2 -0.00839 0.00680 -0.02424
Mo3 0.01031 0.00684 -0.02003
Mo4 -0.00337 -0.00763 -0.02758
Hf1 -0.00148 0.00234 0.00004
Hf2 -0.00441 -0.00001 0.00140
Hf3 0.00537 0.00615 0.00018
Hf4 0.00166 0.00685 -0.01494
Hf5 0.00032 0.00153 0.00004
Hf6 0.00062 -0.00102 0.00068
Hf7 0.00372 -0.03546 0.14636
Hf8 -0.00024 0.00926 -0.00546

Hf8 moved by 0.01500 -0.00001 0.00001; energy -149497.592485
Ga1 0.09756 -0.01130 0.00361
Mo1 0.00018 -0.00115 0.00029
Mo2 0.00028 0.00120 -0.00058
Mo3 0.00207 0.00163 0.00014
Mo4 0.04115 -0.01584 0.00309
Hf1 0.00366 -0.00279 -0.00696
Hf2 -0.00043 0.00037 -0.00103
Hf3 0.00219 0.00593 0.00174
Hf4 -0.00295 -0.00006 -0.00820
Hf5 0.00946 0.00852 0.00259
Hf6 0.00079 0.00189 0.00152
Hf7 0.01112 -0.00034 0.00335
Hf8 -0.16507 0.01193 0.00043

Hf8 moved by -0.01500 0.00001 -0.00001; energy -149497.592492
Ga1 -0.09832 0.00448 -0.00165
Mo1 -0.00037 0.00166 -0.00034
Mo2 -0.00134 -0.00008 -0.00004
Mo3 -0.00255 -0.00087 -0.00003
Mo4 -0.04257 0.02410 -0.00185
Hf1 -0.00473 0.00221 0.00817
Hf2 -0.00016 -0.00002 0.00090
Hf3 -0.00265 -0.00553 -0.00524
Hf4 0.00328 0.00050 0.00992
Hf5 -0.01035 -0.01069 -0.00154
Hf6 -0.00047 -0.00241 -0.00201
Hf7 -0.00956 0.00009 -0.00344
Hf8 0.16979 -0.01343 -0.00285

Hf8 moved by -0.00745 0.01302 -0.00001; energy -149497.592700
Ga1 -0.04584 0.00530 -0.00066
Mo1 0.00118 0.00310 -0.00069
Mo2 -0.00082 0.00021 0.00055
Mo3 -0.00147 0.00036 -0.00200
Mo4 -0.05863 0.05691 -0.00683
Hf1 -0.00097 0.00636 0.00457
Hf2 0.00064 0.00282 0.00318
Hf3 0.00542 0.01150 -0.00618
Hf4 -0.00032 -0.00028 0.02123
Hf5 0.00914 0.01979 0.00365
Hf6 0.00000 -0.00106 -0.00346
Hf7 -0.00501 0.00195 -0.01007
Hf8 0.09668 -0.10695 -0.00329

Hf8 moved by 0.00745 -0.01302 0.00001; energy -149497.592722
Ga1 0.04565 -0.01194 0.00084
Mo1 -0.00139 -0.00259 0.00080
Mo2 -0.00026 0.00088 -0.00112
Mo3 0.00096 0.00047 0.00208
Mo4 0.05665 -0.04727 0.00950
Hf1 -0.00014 -0.00716 -0.00336
Hf2 -0.00128 -0.00244 -0.00340
Hf3 -0.00572 -0.01015 0.00215
Hf4 0.00058 0.00096 -0.01938
Hf5 -0.00998 -0.02177 -0.00225
Hf6 0.00028 0.00053 0.00301
Hf7 0.00621 -0.00230 0.01018
Hf8 -0.09155 0.10278 0.00096

Hf8 moved by -0.00192 -0.00287 0.01460; energy -149497.592618
Ga1 -0.01583 -0.00608 0.00955
Mo1 -0.00078 -0.00157 0.00513
Mo2 0.00115 0.00039 0.00065
Mo3 -0.00040 0.00037 0.00681
Mo4 0.00640 -0.00700 0.00240
Hf1 -0.00203 -0.00439 0.00452
Hf2 -0.00745 0.00652 0.00043
Hf3 0.00223 -0.00965 0.00760
Hf4 -0.00519 0.01026 0.05489
Hf5 -0.00248 -0.00270 0.02472
Hf6 0.00123 -0.00085 0.00253
Hf7 0.00039 -0.00358 0.00668
Hf8 0.02275 0.01829 -0.12591

Hf8 moved by 0.00192 0.00287 -0.01460; energy -149497.592945
Ga1 0.01500 -0.00036 -0.01007
Mo1 0.00059 0.00206 -0.00513
Mo2 -0.00210 0.00076 -0.00135
Mo3 -0.00020 0.00044 -0.00659
Mo4 -0.00742 0.01430 -0.00147
Hf1 0.00084 0.00391 -0.00277
Hf2 0.00696 -0.00614 -0.00046
Hf3 -0.00255 0.01057 -0.01121
Hf4 0.00569 -0.01056 -0.05508
Hf5 0.00161 0.00015 -0.02384
Hf6 -0.00102 0.00049 -0.00270
Hf7 0.00132 0.00327 -0.00658
Hf8 -0.01872 -0.01888 0.12727
```

The force constants are Φ(iα, jβ) = −ΔF(jβ)/Δu(iα), with the forces at rest taken off. In the first cell the force on Ga1 changes by -0.17462 eV/Å along its shift, so its spring that way is 0.17462/0.015 = 11.641 eV/Å² from this one sense. The two senses are averaged, and symmetry supplies the other atoms.

An exact Φ is symmetric, and each row sums to zero over the atoms, since moving the whole crystal costs nothing. The raw one is asymmetric by 0.00043 eV/Å² in root mean square and 0.0035 at most, and its sums miss zero by up to 4.4e-05. Both faults were taken out. That repair, weighted by the masses and applied to a mode's eigenvector, measures the mode's noise, which is taken as no less than the root-mean-square asymmetry divided by the mode's mean mass, weighted by the squared displacements. For the lowest mode its size is 6.34e-06 eV/Å²/amu, which is worth 521.47 × √6.34e-06 = 1.3 cm⁻¹. A mode whose frequency is under its own noise can't be told from zero.

Each site's own block of Φ gives the springs that hold it when all other atoms stand still, and the frequencies at which it would rattle alone:

| Site | Atoms | Principal springs (eV/Å²) | Lone frequencies (cm⁻¹) |
| --- | --- | --- | --- |
| Ga1 | 1 | 7.26 10.49 14.06 | 168 202 234 |
| Mo1 | 1 | 12.02 12.45 14.14 | 185 188 200 |
| Mo2 | 1 | 12.18 12.55 14.16 | 186 189 200 |
| Mo3 | 1 | 11.83 12.47 14.22 | 183 188 201 |
| Mo4 | 1 | 4.81 8.39 12.76 | 117 154 190 |
| Hf1 | 1 | 6.81 7.46 7.92 | 102 107 110 |
| Hf2 | 1 | 6.97 7.57 9.45 | 103 107 120 |
| Hf3 | 1 | 6.22 8.29 8.87 | 97 112 116 |
| Hf4 | 1 | 6.96 7.60 15.03 | 103 108 151 |
| Hf5 | 1 | 4.97 7.74 9.46 | 87 109 120 |
| Hf6 | 1 | 6.63 7.14 15.86 | 100 104 155 |
| Hf7 | 1 | 7.32 8.46 10.88 | 106 114 129 |
| Hf8 | 1 | 7.38 8.67 11.36 | 106 115 132 |

## The modes

Dividing Φ by the square roots of the two masses gives the dynamical matrix, whose eigenvalues are the squared frequencies. Three are the crystal's rigid translations, which leaves 36 optical modes. The matrix was first split by the point group's representations, so that each mode has a label however close two frequencies lie. By symmetry the optical modes are 36A, allowed in both Raman and infrared spectra.

For the highest mode the eigenvalue is 0.2765 eV/Å²/amu, and 521.47 × √0.2765 = 274.2 cm⁻¹. The number of atoms that take part is the inverse of the sum of the squares of their shares of the kinetic energy.

| Mode | cm⁻¹ | THz | Symmetry | Allowed in | Atoms taking part | Kinetic energy and motion |
| --- | --- | --- | --- | --- | --- | --- |
| 1 | 33.4 | 1.00 | A | Raman and infrared | 7.4 | Hf 88% |
| 2 | 42.6 | 1.28 | A | Raman and infrared | 7.6 | Hf 81% |
| 3 | 50.1 | 1.50 | A | Raman and infrared | 6.5 | Hf 98% |
| 4 | 54.7 | 1.64 | A | Raman and infrared | 6.3 | Hf 78%, Mo 19% |
| 5 | 78.3 | 2.35 | A | Raman and infrared | 7.0 | Hf 61%, Mo 31% |
| 6 | 95.9 | 2.87 | A | Raman and infrared | 4.4 | Hf 88% |
| 7 | 100.9 | 3.02 | A | Raman and infrared | 5.1 | Hf 93% |
| 8 | 101.9 | 3.05 | A | Raman and infrared | 8.4 | Hf 86% |
| 9 | 105.3 | 3.16 | A | Raman and infrared | 6.1 | Hf 96% |
| 10 | 107.4 | 3.22 | A | Raman and infrared | 3.3 | Hf 97% |
| 11 | 109.8 | 3.29 | A | Raman and infrared | 6.4 | Hf 93% |
| 12 | 113.1 | 3.39 | A | Raman and infrared | 8.1 | Hf 83% |
| 13 | 113.8 | 3.41 | A | Raman and infrared | 8.1 | Hf 95% |
| 14 | 117.9 | 3.54 | A | Raman and infrared | 7.7 | Hf 89% |
| 15 | 120.5 | 3.61 | A | Raman and infrared | 8.0 | Hf 95% |
| 16 | 123.0 | 3.69 | A | Raman and infrared | 6.7 | Hf 95% |
| 17 | 127.8 | 3.83 | A | Raman and infrared | 4.3 | Hf 98% |
| 18 | 129.5 | 3.88 | A | Raman and infrared | 4.5 | Hf 85% |
| 19 | 131.5 | 3.94 | A | Raman and infrared | 7.3 | Hf 50%, Mo 50% |
| 20 | 136.0 | 4.08 | A | Raman and infrared | 5.3 | Mo 59%, Hf 41% |
| 21 | 136.6 | 4.10 | A | Raman and infrared | 9.6 | Hf 55%, Mo 44% |
| 22 | 141.4 | 4.24 | A | Raman and infrared | 7.6 | Hf 62%, Mo 27% |
| 23 | 143.2 | 4.29 | A | Raman and infrared | 2.8 | Hf 97% |
| 24 | 150.5 | 4.51 | A | Raman and infrared | 4.9 | Hf 53%, Mo 38% |
| 25 | 175.0 | 5.25 | A | Raman and infrared | 4.6 | Hf 66%, Mo 32% |
| 26 | 177.8 | 5.33 | A | Raman and infrared | 5.8 | Mo 50%, Hf 40% |
| 27 | 182.0 | 5.46 | A | Raman and infrared | 6.2 | Hf 46%, Mo 39% |
| 28 | 187.3 | 5.62 | A | Raman and infrared | 3.6 | Mo 93% |
| 29 | 192.7 | 5.78 | A | Raman and infrared | 4.0 | Ga 43%, Mo 33%, Hf 23% |
| 30 | 197.3 | 5.91 | A | Raman and infrared | 1.9 | Mo 99% |
| 31 | 197.8 | 5.93 | A | Raman and infrared | 1.9 | Mo 97% |
| 32 | 215.0 | 6.45 | A | Raman and infrared | 3.0 | Mo 95% |
| 33 | 217.1 | 6.51 | A | Raman and infrared | 3.1 | Mo 95% |
| 34 | 227.7 | 6.83 | A | Raman and infrared | 1.7 | Ga 74%, Hf 24% |
| 35 | 271.7 | 8.15 | A | Raman and infrared | 3.0 | Mo 99% |
| 36 | 274.2 | 8.22 | A | Raman and infrared | 1.9 | Ga 66%, Mo 32% |

The eigenvectors of the lowest and highest modes follow, weighted by mass and of unit length, with one partner of any degenerate set:

| Atom | 33 cm⁻¹ (A) | 43 cm⁻¹ (A) | 50 cm⁻¹ (A) | 272 cm⁻¹ (A) | 274 cm⁻¹ (A) |
| --- | --- | --- | --- | --- | --- |
| Ga1 | -0.115 0.074 -0.013 | 0.199 -0.124 0.015 | -0.041 0.033 -0.015 | -0.009 -0.045 0.006 | -0.443 -0.669 0.108 |
| Mo1 | 0.094 -0.014 -0.003 | -0.113 0.072 0.005 | 0.032 0.008 0.008 | -0.001 -0.574 0.003 | 0.004 0.025 0.003 |
| Mo2 | 0.071 -0.015 -0.001 | -0.100 0.066 0.004 | 0.032 0.005 0.000 | -0.497 0.288 -0.018 | 0.031 -0.008 -0.008 |
| Mo3 | 0.076 -0.022 0.003 | -0.110 0.080 0.007 | 0.036 0.010 -0.008 | 0.499 0.288 -0.017 | -0.034 -0.014 0.000 |
| Mo4 | -0.151 0.105 0.205 | 0.252 -0.140 0.046 | 0.010 0.025 0.105 | 0.031 0.020 -0.001 | 0.275 0.491 -0.026 |
| Hf1 | 0.357 -0.205 -0.007 | 0.044 -0.130 -0.007 | -0.252 -0.318 0.041 | 0.001 0.002 0.027 | 0.013 0.011 0.031 |
| Hf2 | 0.348 -0.154 0.113 | 0.059 -0.116 0.004 | -0.241 -0.265 -0.047 | 0.000 0.003 -0.030 | 0.013 0.005 -0.042 |
| Hf3 | -0.217 0.109 -0.034 | -0.254 0.234 -0.045 | 0.267 0.263 0.006 | -0.005 -0.004 -0.017 | 0.003 0.000 0.025 |
| Hf4 | -0.112 0.102 -0.047 | -0.307 0.287 -0.062 | 0.296 0.310 -0.029 | 0.002 -0.001 -0.002 | -0.001 0.002 0.012 |
| Hf5 | -0.390 0.033 -0.114 | 0.343 -0.221 -0.053 | -0.185 -0.034 -0.044 | -0.009 0.010 0.000 | -0.045 0.058 -0.005 |
| Hf6 | 0.395 -0.176 -0.046 | -0.044 -0.054 -0.008 | -0.196 -0.294 -0.006 | 0.002 0.001 0.005 | -0.004 -0.003 -0.003 |
| Hf7 | -0.171 0.166 0.087 | -0.243 0.247 0.130 | 0.299 0.321 0.035 | -0.003 -0.005 0.037 | -0.008 0.002 -0.053 |
| Hf8 | -0.205 0.039 -0.093 | 0.329 -0.226 -0.014 | -0.042 -0.040 -0.024 | -0.006 0.005 -0.001 | 0.103 -0.019 -0.010 |

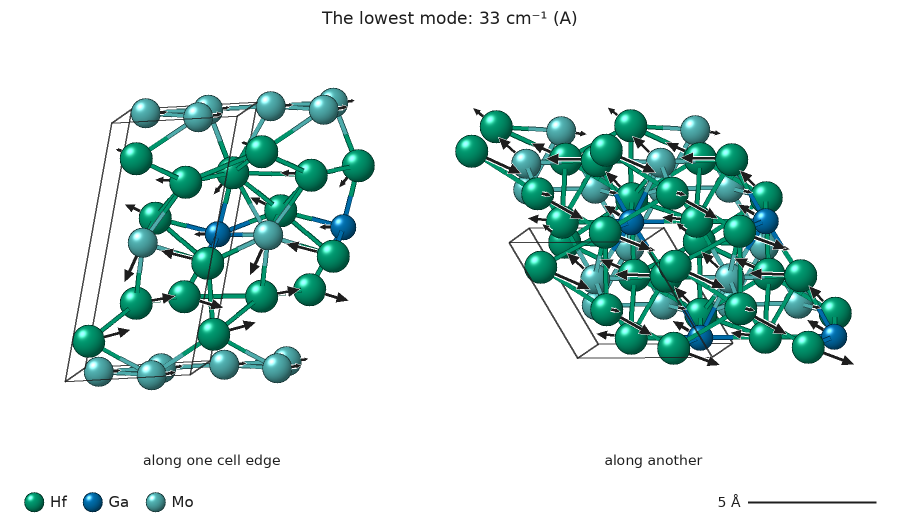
The lowest mode of polymorph F3 of Hf8GaMo4, at 33 cm⁻¹ (A). Its kinetic energy and motion: Hf 88%. The arrows give the atoms' displacements, much enlarged and seen along two edges of the cell. Those under 15% of the largest are left out.

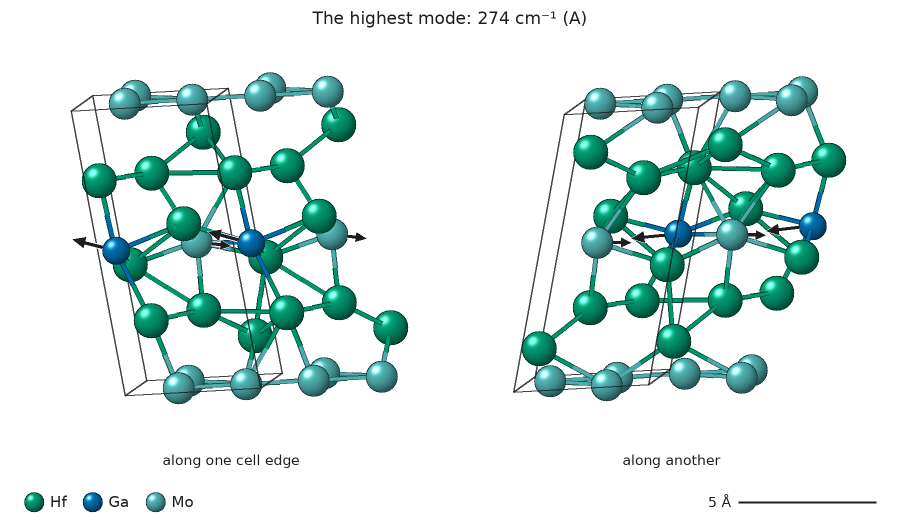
The highest mode of polymorph F3 of Hf8GaMo4, at 274 cm⁻¹ (A). Its kinetic energy and motion: Ga 66%, Mo 32%. The arrows give the atoms' displacements, much enlarged and seen along two edges of the cell. Those under 15% of the largest are left out.

## Convergence and error bars

To test the settings, a mode was frozen in, by 0.03 Å for the atom that moves most, in both senses. The table has its normal coordinate Q in Å √amu, and the returned forces projected on it, in eV/(Å √amu). The frequency is 521.47 times the root of (F₋ − F₊)/2Q.

| Mode | k-mesh | Cutoff (eV) | Q | F₊ | F₋ | cm⁻¹ |
| --- | --- | --- | --- | --- | --- | --- |
| 33 cm⁻¹ (A) | 8×8×4 | 500 | 0.92136 | -0.003933 | 0.003761 | 33.69 |
| 33 cm⁻¹ (A) | 12×12×5 | 500 | 0.92136 | -0.003994 | 0.003757 | 33.82 |
| 33 cm⁻¹ (A) | 8×8×4 | 650 | 0.92136 | -0.003939 | 0.003757 | 33.70 |
| 274 cm⁻¹ (A) | 8×8×4 | 500 | 0.30935 | -0.084976 | 0.086621 | 274.63 |
| 274 cm⁻¹ (A) | 12×12×5 | 500 | 0.30935 | -0.084551 | 0.087066 | 274.64 |
| 274 cm⁻¹ (A) | 8×8×4 | 650 | 0.30935 | -0.084960 | 0.086609 | 274.61 |

So the mode at 33 cm⁻¹ (A) moves by 0.13 for the finer mesh, 0.01 for the higher cutoff, 0.26 for freezing the mode in place of single atoms and 0.03 for the noise in the force constants, which add in quadrature to ±0.3 cm⁻¹.

So the mode at 274 cm⁻¹ (A) moves by 0.02 for the finer mesh, 0.02 for the higher cutoff, 0.41 for freezing the mode in place of single atoms and 0.01 for the noise in the force constants, which add in quadrature to ±0.5 cm⁻¹.

The error bars are numerical, and rounded up. They leave out the functional's own error, which is usually the larger, and all effects of temperature.

## Against the learned potential

The search for structures calculated the same modes in its learned interatomic potential, which is neither PET-MAD nor PET-OMat, and returned the frequencies in the last column.

| Place | DFT (cm⁻¹) | Potential (cm⁻¹) |
| --- | --- | --- |
| 1 | 33 | 16 |
| 2 | 43 | 39 |
| 3 | 50 | 51 |
| 4 | 55 | 52 |
| 5 | 78 | 74 |
| 6 | 96 | 92 |
| 7 | 101 | 97 |
| 8 | 102 | 99 |
| 9 | 105 | 103 |
| 10 | 107 | 105 |
| 11 | 110 | 107 |
| 12 | 113 | 108 |
| 13 | 114 | 109 |
| 14 | 118 | 112 |
| 15 | 121 | 113 |
| 16 | 123 | 114 |
| 17 | 128 | 124 |
| 18 | 130 | 126 |
| 19 | 132 | 128 |
| 20 | 136 | 128 |
| 21 | 137 | 131 |
| 22 | 141 | 132 |
| 23 | 143 | 140 |
| 24 | 150 | 147 |
| 25 | 175 | 164 |
| 26 | 178 | 172 |
| 27 | 182 | 176 |
| 28 | 187 | 183 |
| 29 | 193 | 184 |
| 30 | 197 | 184 |
| 31 | 198 | 187 |
| 32 | 215 | 214 |
| 33 | 217 | 214 |
| 34 | 228 | 224 |
| 35 | 272 | 270 |
| 36 | 274 | 274 |

Paired in order of frequency, the learned potential's 36 optical modes differ from DFT's by 6 cm⁻¹ in root mean square, and by 18 at most. Above 100 cm⁻¹ the potential is 2.9% lower at the median. Its lowest is 16 cm⁻¹ and its highest 274. Each method is on its own relaxed cell.

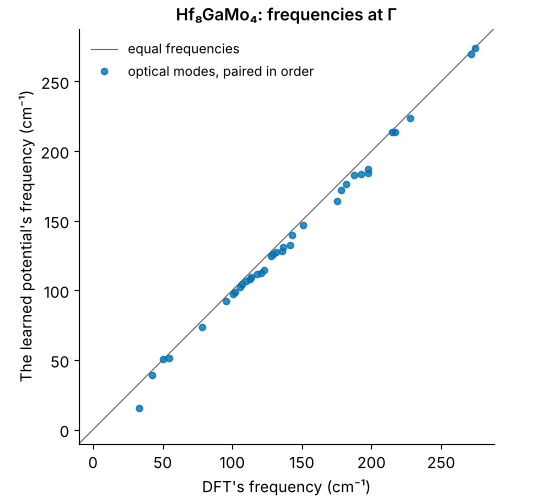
The optical frequencies at Γ of polymorph F3 of Hf8GaMo4, in the learned potential against DFT, paired in order of frequency and not by symmetry. An imaginary frequency is drawn as negative.

```
Our DFT code, r²SCAN+rVV10, a relaxation of the cell and the atoms: 13 atoms (P1 at rest), 8×8×4 k-points, 500 eV, 12 s on one NVIDIA H100 GPU
Our DFT code, r²SCAN+rVV10, the forces and stress at rest: 13 atoms (P1 at rest), 8×8×4 k-points, 500 eV, 5 s on one NVIDIA H100 GPU
Our DFT code, r²SCAN+rVV10, the forces of a displaced cell: 13 atoms (P1 at rest), 8×8×4 k-points, 500 eV, 5 s (median of 78 runs) on one NVIDIA H100 GPU
Our DFT code, r²SCAN+rVV10, the forces of a frozen mode: 13 atoms (P1 at rest), 8×8×4 k-points, 500 eV, 5 s (median of 4 runs) on one NVIDIA H100 GPU
Our DFT code, r²SCAN+rVV10, the forces of a frozen mode: 13 atoms (P1 at rest), 12×12×5 k-points, 500 eV, 8 s (median of 4 runs) on one NVIDIA H100 GPU
Our DFT code, r²SCAN+rVV10, the forces of a frozen mode: 13 atoms (P1 at rest), 8×8×4 k-points, 650 eV, 6 s (median of 4 runs) on one NVIDIA H100 GPU
```

## Limits

Only Γ was calculated, so these modes say nothing of distortions that enlarge the cell. They are harmonic, at 0 K.
